# Compression and biaxial strain: NaInAgHgO2, polymorph F1

The nominal charges in NaInAgHgO2 are Na +1, In +1, Ag +1, Hg +1 and O -2.

## Compression and biaxial strain of NaInAgHgO2, polymorph F1

The elastic constants hold for small strains. These calculations go further, to see how the crystal stiffens under pressure, which of its bonds give way, and what it would cost to hold it to a substrate.

This polymorph has several orderings, and the values are for one of them: F1-1, 36 atoms in Cm, standing for 70% of the weight at 300 K.

### The set-up

The settings and the unstrained structure are those of the elastic constants: VASP with plane waves up to 600 eV and r²SCAN+rVV10, in a cell of 36 atoms with a 13×5×2 k-mesh. In this calculation the cell at rest has no gap, so every cell's levels are filled by linear tetrahedra, whether or not its distortion opens one. There is no spin polarisation or spin–orbit coupling. Normal stresses first have the finite basis's offset taken off, which the strained cells put at 0.326 GPa, with tension positive, times the unstrained volume over the cell's own. The unstrained cell keeps a stress of -0.118 -0.124 -0.111 0.000 -0.004 0.000 GPa, with tension positive and in the order xx, yy, zz, yz, xz, xy. All pressures, stresses and energies here are counted from the unstrained cell's. A relaxation starts from a guess in the open learned potential PET-OMat, as far as that stays near the start, and DFT takes it to forces under 10 meV/Å, or 20 after eight points. One that doesn't get there may end by repeating its best geometry. For each point the listings have VASP's last cycle, its energy in eV and its stress, and then the largest force. The stress is in kbar, in the order xx, yy, zz, xy, yz, zx, and is positive in compression, so a tenth of the mean of the first three is a pressure in GPa. The unstrained cell's last point was:

```
DAV:  14    -0.669679309789E+03   -0.12646E-07   -0.14378E-07 19800   0.473E-03
   1 F= -.66967931E+03 E0= -.66967931E+03  d E =0.000000E+00
  in kB      -2.07847    -2.01779    -2.14936     0.00000     0.00000     0.03668
```

### Under pressure

At each pressure the cell and the atoms relax to the least enthalpy, E + PV. The cell keeps its atoms and whatever symmetry it has, so a transition that needs a larger or less symmetric one would not show. Space groups are those found within 0.01 Å.

At a target of 1.50 GPa the points were:

```
point 1
DAV:  16    -0.669627572930E+03   -0.14815E-05   -0.33878E-06 25950   0.183E-02
   1 F= -.66962757E+03 E0= -.66962757E+03  d E =0.000000E+00
  in kB      11.60523    12.03155    11.59031     0.00000     0.00000    -0.05785
  largest force 27.4 meV/Å
point 2
DAV:  13    -0.669621418891E+03    0.11265E-06   -0.50151E-06 31290   0.240E-02
   1 F= -.66962142E+03 E0= -.66962142E+03  d E =0.000000E+00
  in kB      12.66935    12.75486    12.42882     0.00000     0.00000    -0.02958
  largest force 22.4 meV/Å
point 3
DAV:  12    -0.669617557672E+03   -0.15140E-05   -0.53671E-06 29790   0.298E-02
   1 F= -.66961756E+03 E0= -.66961756E+03  d E =0.000000E+00
  in kB      13.55384    13.40309    13.36255    -0.00000    -0.00000     0.11296
  largest force 21.3 meV/Å
point 4
DAV:  14    -0.669620739089E+03   -0.64596E-07   -0.13931E-06 22425   0.180E-02
   1 F= -.66962074E+03 E0= -.66962074E+03  d E =0.000000E+00
  in kB      12.97369    13.03813    12.93102     0.00000    -0.00000     0.06543
  largest force 24.1 meV/Å
point 5
DAV:  10    -0.669620280875E+03   -0.10879E-06   -0.14291E-05 41340   0.306E-02
   1 F= -.66962028E+03 E0= -.66962028E+03  d E =0.000000E+00
  in kB      12.95587    13.02461    13.00445     0.00000    -0.00000     0.16268
  largest force 12.1 meV/Å
point 6
DAV:  10    -0.669621119276E+03    0.12344E-05   -0.31548E-06 25920   0.221E-02
   1 F= -.66962112E+03 E0= -.66962112E+03  d E =0.000000E+00
  in kB      12.95658    12.97332    12.85669     0.00000     0.00000    -0.03933
  largest force 7.2 meV/Å
```

The last point's cell, positions and forces are:

```
  volume of cell :      545.72
      direct lattice vectors                 reciprocal lattice vectors
    -0.000000010 -3.202768048 -0.000000003    -0.059647731 -0.312229916 -0.018066761
    -8.374394953  1.601384049 -0.026919516    -0.119453447  0.000000000  0.013014619
    -2.217572367  1.601384049-20.353778125     0.000157987  0.000000000 -0.049148141

 POSITION                                       TOTAL-FORCE (eV/Angst)
 -----------------------------------------------------------------------------------
     -4.84902      1.60138    -18.67146         0.000699     -0.000000      0.001721
     -4.49703      0.00000     -1.37087        -0.000413     -0.000000      0.001382
     -0.72481      0.00000     -3.63828        -0.001794      0.000000     -0.000824
     -5.84760      0.00000    -16.40008         0.000893     -0.000000      0.001777
     -2.09154      0.00000    -18.65958         0.000756     -0.000000      0.001461
     -1.72652     -1.60138     -1.35643        -0.000866      0.000000      0.000662
     -6.39908      0.00000     -3.66468        -0.000576      0.000000      0.001718
     -2.97073     -1.60138    -16.32139         0.001352     -0.000000      0.002036
     -7.67459      0.00000    -18.70995         0.000871     -0.000000      0.000939
     -7.28932     -1.60138     -1.33075        -0.001016      0.000000      0.001458
     -3.56445     -1.60138     -3.67737        -0.000617      0.000000     -0.000287
     -8.59887      1.60138    -16.32801         0.001306     -0.000000      0.001979
     -5.78263      0.00000    -20.21106         0.000262     -0.000000     -0.000787
     -2.15083      0.00000    -14.93262         0.000006     -0.000000      0.000453
     -3.02724      1.60138    -20.16781         0.000494     -0.000000     -0.000131
     -7.56696      0.00000    -14.95319        -0.001194      0.000000      0.001046
     -8.57932      1.60138    -20.22053         0.000814     -0.000000     -0.000370
     -7.16303      1.60138     -5.08455        -0.000321     -0.000000      0.001131
     -1.50300     -1.60138    -10.09952         0.000542     -0.000000     -0.001532
     -1.68708      0.00000     -5.63295         0.002492     -0.000000      0.006193
     -7.47018      1.60138     -9.69066         0.001089     -0.000000      0.000135
     -3.99180     -1.60138     -5.90162        -0.000882      0.000000      0.001279
     -2.88609      0.00000     -8.09263         0.000962     -0.000000      0.000813
     -6.19906      0.00000    -11.72559        -0.000862      0.000000     -0.000418
     -6.72311      1.60138    -17.54813        -0.005571      0.000000     -0.000954
     -2.64170      0.00000     -2.55708         0.004023     -0.000000      0.002710
     -3.96273      0.00000    -17.44844        -0.006699      0.000000     -0.002753
     -8.22329      0.00000     -2.48229         0.004184     -0.000000      0.000954
     -9.52223      0.00000    -17.55926        -0.006129      0.000000     -0.001427
     -5.42493     -1.60138     -2.54983         0.005039     -0.000000     -0.002991
     -8.68739      0.00000     -7.55842        -0.002692      0.000000     -0.004373
     -4.99415      1.60138    -13.92394         0.005516     -0.000000      0.001407
     -4.55624     -1.60138     -9.88082        -0.001367      0.000000     -0.005556
     -5.79725      0.00000     -7.43755        -0.002935      0.000000     -0.003372
     -8.53645      1.60138    -12.44426         0.000510      0.000000     -0.002182
     -3.04470      0.00000    -12.06042         0.002124     -0.000000     -0.003296
 -----------------------------------------------------------------------------------
    total drift:                               -0.008339      0.000263      0.011974
```

At a target of 3.00 GPa the points were:

```
point 1
DAV:  14    -0.669500465587E+03    0.10309E-05   -0.13090E-06 23850   0.279E-02
   1 F= -.66950047E+03 E0= -.66950047E+03  d E =0.000000E+00
  in kB      25.62857    26.25414    25.69909    -0.00000     0.00000    -0.11692
  largest force 46.5 meV/Å
point 2
DAV:  14    -0.669481073970E+03    0.64418E-06   -0.11423E-06 23055   0.183E-02
   1 F= -.66948107E+03 E0= -.66948107E+03  d E =0.000000E+00
  in kB      27.58545    27.63258    27.18751     0.00000     0.00000    -0.03912
  largest force 21.5 meV/Å
point 3
DAV:  12    -0.669475095487E+03   -0.16733E-05   -0.63224E-06 34815   0.290E-02
   1 F= -.66947510E+03 E0= -.66947510E+03  d E =0.000000E+00
  in kB      28.58906    28.48235    28.43428     0.00000     0.00000     0.13025
  largest force 12.8 meV/Å
point 4
DAV:  12    -0.669480718311E+03    0.80641E-06   -0.58750E-06 32820   0.321E-02
   1 F= -.66948072E+03 E0= -.66948072E+03  d E =0.000000E+00
  in kB      27.95440    27.98768    27.91860     0.00000     0.00000     0.03022
  largest force 10.4 meV/Å
point 5
DAV:  10    -0.669483374742E+03    0.17487E-05   -0.17355E-05 45675   0.366E-02
   1 F= -.66948337E+03 E0= -.66948337E+03  d E =0.000000E+00
  in kB      27.67273    27.77031    27.58480    -0.00000     0.00000     0.00467
  largest force 7.8 meV/Å
```

The last point's cell, positions and forces are:

```
  volume of cell :      536.24
      direct lattice vectors                 reciprocal lattice vectors
    -0.000000000 -3.188152271 -0.000000000    -0.059860211 -0.313661304 -0.018200607
    -8.343283481  1.594076136 -0.031278529    -0.119906385  0.000000000  0.013202619
    -2.220658928  1.594076136-20.168057506     0.000185962  0.000000000 -0.049603833

 POSITION                                       TOTAL-FORCE (eV/Angst)
 -----------------------------------------------------------------------------------
     -4.83473      1.59408    -18.49563         0.000243     -0.000000     -0.000359
     -4.47155      0.00000     -1.35380         0.000276      0.000000      0.000948
     -0.71070     -0.00000     -3.61423         0.000489      0.000000      0.002174
     -5.82730     -0.00000    -16.21955         0.000014     -0.000000     -0.002273
     -2.08648     -0.00000    -18.48342         0.000028      0.000000     -0.000298
     -1.70734     -1.59408     -1.32979         0.000004      0.000000      0.000472
     -6.36316     -0.00000     -3.65703         0.000274      0.000000      0.002611
     -2.96578     -1.59408    -16.14281        -0.000531     -0.000000     -0.000733
     -7.64735     -0.00000    -18.53585         0.000210     -0.000000     -0.000930
     -7.24796     -1.59408     -1.31505         0.000004      0.000000      0.000877
     -3.53322     -1.59408     -3.65969         0.000151      0.000000      0.002715
     -8.57017      1.59408    -16.15582         0.000464     -0.000000     -0.001031
     -5.76525     -0.00000    -20.02136         0.000588     -0.000000     -0.001581
     -2.13972     -0.00000    -14.76474         0.002771      0.000000      0.000833
     -3.01421      1.59408    -19.97888        -0.002894      0.000000     -0.000660
     -7.54882     -0.00000    -14.78348         0.002266      0.000000      0.000354
     -8.54917      1.59408    -20.03427         0.000589     -0.000000     -0.002319
     -7.14471      1.59408     -5.07066        -0.000122      0.000000     -0.000547
     -1.51273     -1.59408    -10.02847         0.000656      0.000000      0.000759
     -1.71388     -0.00000     -5.58301        -0.006067      0.000000      0.001182
     -7.45333      1.59408     -9.60877         0.000441      0.000000      0.001468
     -4.01476     -1.59408     -5.87058        -0.007593     -0.000000     -0.001544
     -2.89517     -0.00000     -8.04145        -0.003337     -0.000000      0.001091
     -6.20140     -0.00000    -11.66265         0.005292     -0.000000      0.001438
     -6.70214      1.59408    -17.37279        -0.000744     -0.000000      0.001422
     -2.61927     -0.00000     -2.53019        -0.001460     -0.000000     -0.002809
     -3.95032     -0.00000    -17.27441         0.001170      0.000000      0.001315
     -8.17939     -0.00000     -2.46714        -0.000659     -0.000000     -0.001936
     -9.48961      0.00000    -17.38585         0.001020      0.000000      0.001483
     -5.39296     -1.59408     -2.54085        -0.001003     -0.000000     -0.000375
     -8.68352     -0.00000     -7.49568         0.003083     -0.000000     -0.002162
     -4.97241      1.59408    -13.82317        -0.002497      0.000000      0.004896
     -4.56391     -1.59408     -9.81470         0.002162     -0.000000     -0.004563
     -5.80530     -0.00000     -7.40416         0.003947     -0.000000     -0.002845
     -8.53660      1.59408    -12.33066        -0.000954      0.000000     -0.000092
     -3.06519      0.00000    -11.95926         0.001719      0.000000      0.001014
 -----------------------------------------------------------------------------------
    total drift:                               -0.024943     -0.000135      0.023914
```

At a target of 7.00 GPa the points were:

```
point 1
DAV:  22    -0.668900292808E+03   -0.76667E-06   -0.10069E-06 22680   0.176E-02
   1 F= -.66890029E+03 E0= -.66890029E+03  d E =0.000000E+00
  in kB      62.74720    64.20571    63.60791     0.00000     0.00000    -0.18341
  largest force 117.6 meV/Å
point 2
DAV:  13    -0.668836474723E+03    0.12088E-06   -0.17856E-05 50970   0.409E-02
   1 F= -.66883647E+03 E0= -.66883647E+03  d E =0.000000E+00
  in kB      67.47595    67.51997    66.79253    -0.00000     0.00000    -0.02796
  largest force 26.0 meV/Å
point 3
DAV:  15    -0.668819100010E+03   -0.24032E-06   -0.64168E-07 22005   0.162E-02
   1 F= -.66881910E+03 E0= -.66881910E+03  d E =0.000000E+00
  in kB      68.02368    68.01334    67.87023    -0.00000     0.00000     0.06995
  largest force 18.3 meV/Å
point 4
DAV:  12    -0.668824260119E+03    0.53569E-06   -0.44781E-06 29355   0.224E-02
   1 F= -.66882426E+03 E0= -.66882426E+03  d E =0.000000E+00
  in kB      67.79655    67.84569    67.87228     0.00000     0.00000     0.05112
  largest force 13.7 meV/Å
point 5
DAV:  12    -0.668829660759E+03    0.10196E-05   -0.64844E-06 31680   0.348E-02
   1 F= -.66882966E+03 E0= -.66882966E+03  d E =0.000000E+00
  in kB      67.52930    67.61244    67.44282     0.00000     0.00000     0.00774
  largest force 6.2 meV/Å
```

The last point's cell, positions and forces are:

```
  volume of cell :      515.27
      direct lattice vectors                 reciprocal lattice vectors
     0.000000000 -3.152811992 -0.000000000    -0.060374738 -0.317177175 -0.018473043
    -8.268539399  1.576405996 -0.042716530    -0.121010846 -0.000000000  0.013646817
    -2.230337430  1.576405996-19.777140826     0.000261371  0.000000000 -0.050592902

 POSITION                                       TOTAL-FORCE (eV/Angst)
 -----------------------------------------------------------------------------------
     -4.79377      1.57641    -18.14023         0.000630     -0.000000     -0.000328
     -4.41305     -0.00000     -1.32441         0.000873      0.000000      0.000429
     -0.68344     -0.00000     -3.56167        -0.000359      0.000000      0.000136
     -5.77129     -0.00000    -15.85514         0.000094     -0.000000     -0.001683
     -2.06657     -0.00000    -18.12606        -0.000043     -0.000000     -0.000209
     -1.66239     -1.57641     -1.27161        -0.000108      0.000000      0.000284
     -6.28209     -0.00000     -3.65012         0.000685     -0.000000     -0.000067
     -2.94458     -1.57641    -15.78210         0.000917     -0.000000     -0.001118
     -7.57548     -0.00000    -18.18431         0.000671     -0.000000     -0.000192
     -7.14829     -1.57641     -1.28731         0.000457      0.000000      0.000283
     -3.45863     -1.57641     -3.62497        -0.000316     -0.000000     -0.000646
     -8.49227      1.57641    -15.80747         0.000312     -0.000000     -0.001237
     -5.72098     -0.00000    -19.62885         0.001641      0.000000      0.001580
     -2.10487     -0.00000    -14.43359        -0.000977     -0.000000     -0.000171
     -2.98397      1.57641    -19.58268        -0.002365      0.000000      0.000880
     -7.49085     -0.00000    -14.44396        -0.005207      0.000000      0.003330
     -8.46898      1.57641    -19.64982         0.001408      0.000000      0.001061
     -7.12906      1.57641     -5.03732         0.000381     -0.000000     -0.002018
     -1.54516     -1.57641     -9.86145         0.001628     -0.000000     -0.001356
     -1.80701     -0.00000     -5.45979         0.001532     -0.000000     -0.000268
     -7.43432      1.57641     -9.42313         0.002246      0.000000      0.000907
     -4.09596     -1.57641     -5.79714        -0.001111      0.000000     -0.000051
     -2.93337     -0.00000     -7.91774         0.000481     -0.000000     -0.000914
     -6.20054      0.00000    -11.49510         0.001835     -0.000000     -0.001779
     -6.64329      1.57641    -17.01697        -0.001921      0.000000      0.000286
     -2.56778     -0.00000     -2.46856         0.001312      0.000000      0.000323
     -3.91318     -0.00000    -16.92072        -0.002819      0.000000      0.001281
     -8.07698     -0.00000     -2.43670        -0.000115     -0.000000     -0.000017
     -9.40311     -0.00000    -17.03610        -0.003307     -0.000000     -0.000742
     -5.31956     -1.57641     -2.53109         0.000183     -0.000000     -0.000203
     -8.69425     -0.00000     -7.34470         0.000615     -0.000000     -0.001150
     -4.92463      1.57641    -13.58020         0.001212      0.000000      0.001819
     -4.58005     -1.57641     -9.66574         0.000774     -0.000000     -0.000631
     -5.84349      0.00000     -7.32806         0.002202      0.000000      0.001087
     -8.51608      1.57641    -12.09833        -0.001395      0.000000      0.000552
     -3.09139     -0.00000    -11.74617        -0.002046      0.000000      0.000540
 -----------------------------------------------------------------------------------
    total drift:                               -0.022810      0.000144      0.023084
```

Together, the points are:

| pressure (GPa) | volume (Å³/atom) | energy (meV/atom) | a, b, c (Å) | space group | Ag–O (Å) | In–O (Å) | Na–O (Å) |
| --- | --- | --- | --- | --- | --- | --- | --- |
| 0.000 | 15.472 | 0.00 | 16.8164, 3.2187, 21.4736 | Cm | 2.2434 | 2.1954 | 2.3810 |
| 1.508 | 15.159 | 1.62 | 16.7489, 3.2028, 21.2388 | Cm | 2.2398 | 2.1890 | 2.3651 |
| 2.988 | 14.896 | 5.44 | 16.6867, 3.1882, 21.0470 | Cm | 2.2362 | 2.1833 | 2.3514 |
| 6.987 | 14.313 | 23.60 | 16.5373, 3.1528, 20.6375 | Cm | 2.2347 | 2.1693 | 2.3169 |

By 6.99 GPa the crystal's lengths have changed by -2.56% on average, and its mean bond lengths by -0.39% for Ag–O, -1.19% for In–O and -2.69% for Na–O. The columns of bonds follow the same pairs of atoms at every pressure, those that at rest are within 1.2 times an atom's nearest distance and under 1 Å longer than the sum of the covalent radii, or else under 1.1 times that sum, counting only a cation's distances to anions.

The Birch–Murnaghan equation of third order is P = (3K/2)(x⁷ − x⁵)[1 + (3/4)(K′ − 4)(x² − 1)], with x = (V₀/V)^(1/3). With V₀ held at 15.472 Å³/atom, a fit to 4 points gives K = 69.2 ± 0.3 GPa and K′ = 6.77 ± 0.14, where the error bars are the standard errors of the fit. It returns the pressures 0.000 1.514 2.983 6.988 GPa, and misses none by more than 0.007. A single crystal under pressure has the same stress everywhere, so K should equal Reuss's bound from the elastic tensor, which is 66.1 GPa.

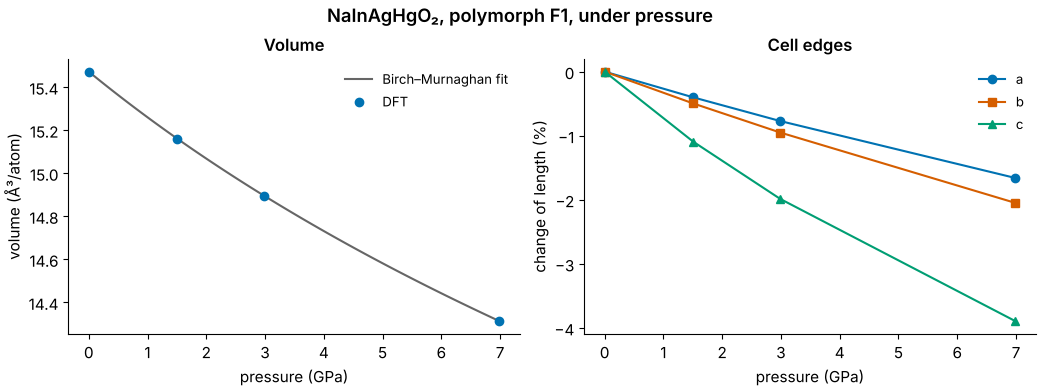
The volume of polymorph F1 against pressure (left), and the change in its cell's edges (right). That is the conventional Cm cell of these runs, whose a, b and c at rest are 16.82, 3.22 and 21.47 Å. At 6.99 GPa the volume is 7.5% smaller than at rest.

### As a strained film

The (0 0 1) planes are the lattice's most widely spaced, with the normal (0.00, 0.00, 1.00), and are the one orientation tried for a film. That plane is stretched or squeezed equally in all directions, as a substrate would hold it, with a positive misfit for a stretch, while the atoms, the thickness and the tilt of the cell's third axis relax. The cell is bulk crystal, with no surface or interface.

At a misfit of -2.0% the points were:

```
point 1
DAV:  32    -0.669411153368E+03    0.11015E-05   -0.80766E-07 22830   0.199E-02
   1 F= -.66941115E+03 E0= -.66941115E+03  d E =0.000000E+00
  in kB      36.28099    35.05047    -4.11964    -0.00000     0.00000     0.31541
  largest force 41.5 meV/Å
point 2
DAV:  12    -0.669413186137E+03   -0.15282E-05   -0.13450E-05 43770   0.286E-02
   1 F= -.66941319E+03 E0= -.66941319E+03  d E =0.000000E+00
  in kB      35.88782    34.72934    -3.39021    -0.00000     0.00000     0.12930
  largest force 11.9 meV/Å
point 3
DAV:  12    -0.669412777879E+03   -0.69872E-06   -0.61018E-06 33240   0.262E-02
   1 F= -.66941278E+03 E0= -.66941278E+03  d E =0.000000E+00
  in kB      36.94076    35.67092    -1.44034    -0.00000     0.00000     0.09176
  largest force 15.4 meV/Å
point 4
DAV:  12    -0.669413190591E+03    0.77442E-06   -0.38042E-06 29970   0.255E-02
   1 F= -.66941319E+03 E0= -.66941319E+03  d E =0.000000E+00
  in kB      36.59301    35.33844    -2.11508    -0.00000     0.00000     0.12931
  largest force 14.3 meV/Å
point 5
DAV:  17    -0.669411290775E+03   -0.80175E-06   -0.88036E-06 35535   0.225E-02
   1 F= -.66941129E+03 E0= -.66941129E+03  d E =0.000000E+00
  in kB      35.90658    34.66248    -3.20961    -0.00000     0.00000     0.22265
  largest force 34.4 meV/Å
point 6
DAV:  14    -0.669413002418E+03   -0.17820E-05   -0.12322E-05 41205   0.366E-02
   1 F= -.66941300E+03 E0= -.66941300E+03  d E =0.000000E+00
  in kB      36.46879    35.21783    -2.29269    -0.00000     0.00000     0.14762
  largest force 16.0 meV/Å
point 7
DAV:  12    -0.669412605214E+03   -0.13280E-06   -0.15058E-05 42015   0.398E-02
   1 F= -.66941261E+03 E0= -.66941261E+03  d E =0.000000E+00
  in kB      36.32862    35.09756    -2.55085    -0.00000     0.00000     0.15144
  largest force 25.7 meV/Å
point 8
DAV:  12    -0.669412982324E+03    0.12743E-05   -0.60992E-06 33075   0.298E-02
   1 F= -.66941298E+03 E0= -.66941298E+03  d E =0.000000E+00
  in kB      36.44458    35.19699    -2.33638    -0.00000     0.00000     0.14462
  largest force 20.4 meV/Å
point 9
DAV:  10    -0.669412975820E+03   -0.69616E-07   -0.48945E-06 27960   0.233E-02
   1 F= -.66941298E+03 E0= -.66941298E+03  d E =0.000000E+00
  in kB      36.46610    35.20884    -2.33014    -0.00000     0.00000     0.14492
  largest force 19.9 meV/Å
```

The last point's cell, positions and forces are:

```
  volume of cell :      545.07
      direct lattice vectors                 reciprocal lattice vectors
    -0.000000010 -3.154374700 -0.000000003    -0.060590323 -0.317020042 -0.017421321
    -8.239943954  1.577187375 -0.042427625    -0.121426176  0.000000000  0.012842767
    -2.219204701  1.577187375-20.982202049     0.000245533  0.000000000 -0.047685409

 POSITION                                       TOTAL-FORCE (eV/Angst)
 -----------------------------------------------------------------------------------
     -4.81483      1.57719    -19.29403         0.000354     -0.000000     -0.000099
     -4.42307      0.00000     -1.41232         0.000049     -0.000000      0.000114
     -0.71484      0.00000     -3.73890        -0.000226      0.000000     -0.002101
     -5.79880      0.00000    -16.97377         0.000408     -0.000000     -0.000267
     -2.10027      0.00000    -19.27127         0.000249     -0.000000     -0.000250
     -1.70213     -1.57719     -1.40396         0.000140     -0.000000     -0.000021
     -6.28829      0.00000     -3.75451        -0.000023      0.000000     -0.001456
     -2.97240     -1.57719    -16.88963         0.000034      0.000000     -0.000148
     -7.59737      0.00000    -19.33117         0.000273     -0.000000     -0.000381
     -7.17752     -1.57719     -1.38184        -0.000018      0.000000     -0.000132
     -3.51184     -1.57719     -3.77687         0.000391     -0.000000     -0.001047
     -8.51202      1.57719    -16.89602         0.000585     -0.000000     -0.000267
     -5.72838      0.00000    -20.85061         0.000319     -0.000000     -0.000555
     -2.20220      0.00000    -15.45844         0.000784     -0.000000      0.001612
     -3.01616      1.57719    -20.80631         0.000606     -0.000000     -0.000964
     -7.48094      0.00000    -15.51324        -0.000272      0.000000      0.000659
     -8.48965      1.57719    -20.86137         0.000916     -0.000000     -0.000029
     -7.02267      1.57719     -5.19695        -0.001021      0.000000      0.000443
     -1.52726     -1.57719    -10.36036        -0.003316      0.000000     -0.001105
     -1.62828      0.00000     -5.76455         0.002040     -0.000000      0.003591
     -7.39369      1.57719    -10.02053        -0.005009      0.000000     -0.000363
     -3.94324     -1.57719     -5.99878         0.000788      0.000000     -0.002941
     -2.84888      0.00000     -8.24696        -0.003077      0.000000      0.001038
     -6.06961      0.00000    -12.02692        -0.006819      0.000000     -0.003500
     -6.66168      1.57719    -18.14327        -0.000366      0.000000     -0.000648
     -2.59974      0.00000     -2.62957         0.000471     -0.000000     -0.001636
     -3.94335      0.00000    -18.04278        -0.000098      0.000000     -0.000097
     -8.09268      0.00000     -2.56249         0.001245     -0.000000     -0.000850
     -9.41610      0.00000    -18.15098        -0.000073      0.000000     -0.001030
     -5.33821     -1.57719     -2.60733         0.001122     -0.000000     -0.000476
     -8.56061      0.00000     -7.80609        -0.012648      0.000000      0.009947
     -4.95189      1.57719    -14.34491        -0.004581      0.000000      0.005031
     -4.48464     -1.57719    -10.12587         0.019857     -0.000000      0.000814
     -5.71113      0.00000     -7.61668        -0.009847      0.000000     -0.009338
     -8.36867      1.57719    -12.90718         0.010989     -0.000000      0.012279
     -2.98312      0.00000    -12.42800         0.005772     -0.000000     -0.005829
 -----------------------------------------------------------------------------------
    total drift:                               -0.008160     -0.000702      0.019841
```

At a misfit of +2.0% the points were:

```
point 1
DAV:  12    -0.669456484151E+03    0.30926E-06   -0.75596E-06 37290   0.403E-02
   1 F= -.66945648E+03 E0= -.66945648E+03  d E =0.000000E+00
  in kB     -32.56975   -32.40747     0.97142     0.00000    -0.00000     0.21303
  largest force 38.0 meV/Å
point 2
DAV:  12    -0.669460261460E+03    0.57144E-06   -0.40991E-06 29865   0.279E-02
   1 F= -.66946026E+03 E0= -.66946026E+03  d E =0.000000E+00
  in kB     -34.24744   -33.90799    -2.03718     0.00000    -0.00000    -0.03897
  largest force 13.5 meV/Å
point 3
DAV:  13    -0.669460161241E+03    0.59823E-06   -0.56615E-06 30495   0.276E-02
   1 F= -.66946016E+03 E0= -.66946016E+03  d E =0.000000E+00
  in kB     -34.29842   -33.99799    -2.28351     0.00000    -0.00000    -0.12770
  largest force 20.8 meV/Å
point 4
DAV:  11    -0.669460328875E+03   -0.39343E-06   -0.12284E-05 42600   0.354E-02
   1 F= -.66946033E+03 E0= -.66946033E+03  d E =0.000000E+00
  in kB     -34.20928   -33.88843    -2.04779     0.00000    -0.00000    -0.03237
  largest force 24.8 meV/Å
point 5
DAV:  12    -0.669460223356E+03    0.34925E-09   -0.44592E-06 26730   0.216E-02
   1 F= -.66946022E+03 E0= -.66946022E+03  d E =0.000000E+00
  in kB     -34.21447   -33.92681    -2.20508     0.00000    -0.00000    -0.16366
  largest force 18.9 meV/Å
point 6
DAV:  11    -0.669460192192E+03    0.73379E-06   -0.50699E-06 32565   0.239E-02
   1 F= -.66946019E+03 E0= -.66946019E+03  d E =0.000000E+00
  in kB     -34.23807   -34.00857    -2.17242     0.00000    -0.00000    -0.23105
  largest force 11.3 meV/Å
point 7
DAV:  10    -0.669460040726E+03    0.33539E-06   -0.10800E-05 41745   0.359E-02
   1 F= -.66946004E+03 E0= -.66946004E+03  d E =0.000000E+00
  in kB     -34.21745   -33.96033    -2.01392     0.00000    -0.00000    -0.04443
  largest force 18.2 meV/Å
point 8
DAV:  10    -0.669460257589E+03    0.34273E-06   -0.12565E-05 38640   0.280E-02
   1 F= -.66946026E+03 E0= -.66946026E+03  d E =0.000000E+00
  in kB     -34.21824   -33.97266    -2.04394     0.00000    -0.00000    -0.03598
  largest force 7.6 meV/Å
```

The last point's cell, positions and forces are:

```
  volume of cell :      568.87
      direct lattice vectors                 reciprocal lattice vectors
    -0.000000010 -3.283124700 -0.000000003    -0.058297290 -0.304587882 -0.018373534
    -8.576375844  1.641562375 -0.001117801    -0.116601029  0.000000000  0.012749992
    -2.209196293  1.641562375-20.203508125     0.000006451  0.000000000 -0.049497060

 POSITION                                       TOTAL-FORCE (eV/Angst)
 -----------------------------------------------------------------------------------
     -4.91400      1.64156    -18.51459        -0.000013     -0.000000      0.001800
     -4.62242      0.00000     -1.37284         0.000489     -0.000000     -0.001412
     -0.76134      0.00000     -3.60462         0.001559     -0.000000      0.000783
     -5.94161      0.00000    -16.30213         0.000488     -0.000000     -0.000868
     -2.09266      0.00000    -18.50939         0.000126     -0.000000      0.001495
     -1.78789     -1.64156     -1.37763         0.000709     -0.000000     -0.001183
     -6.58126      0.00000     -3.60104         0.000298     -0.000000     -0.000060
     -2.98262     -1.64156    -16.22112         0.001019     -0.000000     -0.000772
     -7.81503      0.00000    -18.54616        -0.000361     -0.000000      0.002168
     -7.48894     -1.64156     -1.32309         0.001263     -0.000000     -0.000970
     -3.68120     -1.64156     -3.62818        -0.000487     -0.000000      0.002602
     -8.74955      1.64156    -16.20782         0.000074     -0.000000     -0.000088
     -5.87085      0.00000    -20.06124        -0.000316      0.000000      0.000060
     -2.14547      0.00000    -14.85005         0.000735     -0.000000     -0.000007
     -3.05854      1.64156    -20.02102        -0.000311      0.000000     -0.000030
     -7.68511      0.00000    -14.85367         0.001327     -0.000000      0.000836
     -8.74372      1.64156    -20.05974         0.000885     -0.000000      0.000227
     -7.33243      1.64156     -5.01076        -0.000047      0.000000     -0.003253
     -1.47005     -1.64156    -10.01359         0.001233     -0.000000     -0.003201
     -1.67488      0.00000     -5.62875        -0.001629      0.000000     -0.001457
     -7.61540      1.64156     -9.56169         0.002231     -0.000000      0.000404
     -3.97161     -1.64156     -5.88019        -0.004925      0.000000     -0.000259
     -2.91497      0.00000     -8.07152        -0.002197      0.000000     -0.000566
     -6.34397      0.00000    -11.54926         0.003087     -0.000000      0.001771
     -6.83091      1.64156    -17.41492         0.002269     -0.000000     -0.002444
     -2.72815      0.00000     -2.55235        -0.004331      0.000000     -0.000983
     -4.01217      0.00000    -17.31384         0.002172     -0.000000      0.000703
     -8.44521      0.00000     -2.44759        -0.004716      0.000000      0.000358
     -9.70135      0.00000    -17.41845         0.001278      0.000000     -0.005550
     -5.57557     -1.64156     -2.51653        -0.002916      0.000000      0.000167
     -8.82123      0.00000     -7.46441         0.005812     -0.000000     -0.002120
     -5.08468      1.64156    -13.71551        -0.001763      0.000000     -0.004030
     -4.63778     -1.64156     -9.78818        -0.000903     -0.000000      0.004868
     -5.86350      0.00000     -7.32151         0.004197     -0.000000      0.002972
     -8.68149      1.64156    -12.31133        -0.001410      0.000000      0.002202
     -3.03724      0.00000    -11.93593        -0.004924      0.000000      0.005837
 -----------------------------------------------------------------------------------
    total drift:                               -0.020537      0.000655      0.004738
```

The stress that the unstrained cell keeps does work on any strain, which would favour one sign. So the strain energy is the energy less V₀ σ₀:ε, where ε is the whole strain of the relaxed cell. Together, the points are:

| misfit (%) | energy (meV/atom) | strain energy (meV/atom) | from the elastic tensor (meV/atom) | mean tension in the plane (GPa) | strain along the normal (%) | space group |
| --- | --- | --- | --- | --- | --- | --- |
| -2.0 | 7.40 | 7.13 | 6.71 | -3.796 | 1.89 | Cm |
| 0.0 | 0.00 | 0.00 | 0.00 | 0.000 | 0.00 | Cm |
| 2.0 | 6.08 | 6.35 | 6.71 | 3.212 | -1.83 | Cm |

The elastic tensor gives this plane a biaxial modulus M of 173.7 GPa, an energy of M e² per volume, and a strain along the normal of -0.93 e. The strain energies depart from that as the response stops being linear.

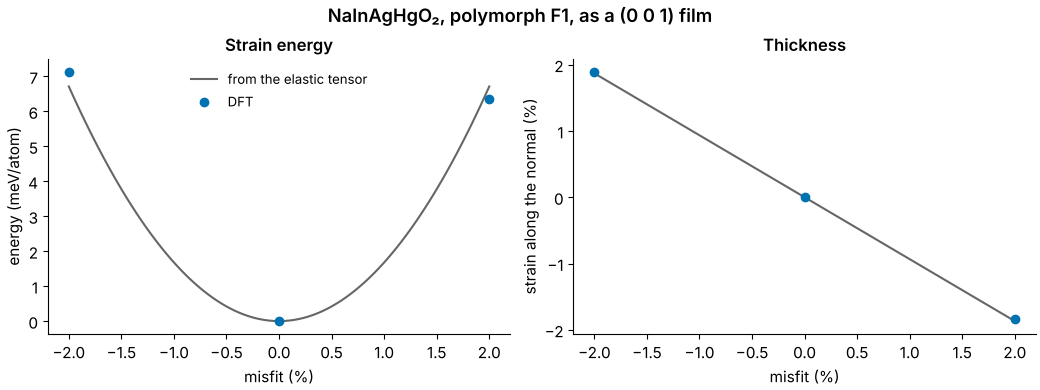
The strain energy of polymorph F1 when its (0 0 1) plane is stretched or squeezed equally in all directions (left), and its strain along the normal (right). The grey lines are what the elastic tensor predicts.

### How far to trust it

The error bars are those of the fits, and leave out the functional's error and the effect of temperature. These runs follow this polymorph alone, in its own cell and symmetry, so they would miss most transitions.
